# Thermal conductivity of the lattice: BeCr2Pt2F12, polymorph S10

The DFT runs are in VASP (r²SCAN+rVV10).

The nominal charges in BeCr2Pt2F12 are Be +2, Cr +3, Pt +2 and F -1.

The phonons here are calculated in the learned interatomic potential that was used for the structure search.

Phonons carry heat in two ways. Each mode travels as a particle until it is scattered, which gives κ = Σ c·v·v·τ/V from its heat capacity c, group velocity v and lifetime τ. Where branches lie closer together than their widths, heat also passes between them like a wave. That second part, the coherence, comes from the terms of the Green–Kubo formula that join two different branches at one wave vector, each weighted by a Lorentzian of their difference in frequency with the sum of their widths. It is negligible in simple crystals, but its share grows with temperature, and it can dominate in large or soft cells. Both need the modes' widths, and so the cubic part of the energy.

## Polymorph S10

The structure (34 atoms in the primitive cell) is at rest in the potential, and its harmonic constants come from a supercell of 3434 atoms.

### How anharmonic it is

Six supercells were drawn at each temperature from the harmonic phonons' own distribution of displacements, with zero-point motion and without modes under 0.3 THz. The measure is the rms of the force that the harmonic constants miss, over the rms of the whole force. The test's supercell is smaller than the phonons', and has harmonic constants of its own. Perturbation theory is taken here to be rough where that passes 0.4.

| T (K) | All atoms | Be | F | Cr | Pt |
| --- | --- | --- | --- | --- | --- |
| 100 | 0.205 | 0.273 | 0.205 | 0.180 | 0.165 |
| 300 | 0.227 | 0.282 | 0.229 | 0.208 | 0.207 |
| 600 | 0.291 | 0.384 | 0.297 | 0.276 | 0.248 |

### Third-order force constants

Each atom of the primitive cell was moved by ±0.03 Å along each axis, together with each atom within 4.94 Å of it, in a supercell of 272 atoms. That took 55,368 supercells. From the force F on a third atom, Φ = −[F(+,+) − F(+,−) − F(−,+) + F(−,−)]/(4h²), where h is the step. The constants were kept for the 33,250 ordered sets of three atoms, the first in the primitive cell, that all lie within that range of one another. They should not depend on the order of the three, and averaging over the orders changed them by 0.48%. They should also sum to zero over any one atom, since moving the whole crystal costs nothing. The cut-off breaks that rule slightly, and restoring it changed them by 1.63%.

### Widths

A mode decays into two others, or merges with one, at a rate given by the golden rule, and its width is that rate over 2π. The sum runs over a mesh of 216 wave vectors, of which 109 are distinct, with tetrahedra for the conservation of energy. Natural isotopes add a width that doesn't depend on temperature. Widths here are full widths in THz, and a lifetime is τ = 1/(2π × width). These are the optical modes at Γ. The rule fails for a mode that is wider than its frequency, and overstates the isotopes' width in a flat branch. No separate long-range electric term is added to the phonons, so the splitting of longitudinal from transverse optical modes is missing at Γ and rough near it.

| Mode | THz | Width at 100 K | 300 K | 600 K | From isotopes | Lifetime at 300 K (ps) |
| --- | --- | --- | --- | --- | --- | --- |
| 4 | 1.00 | 0.0016 | 0.0075 | 0.0161 | 0.0000 | 21.3 |
| 5 | 1.29 | 0.0011 | 0.0051 | 0.0112 | 0.0000 | 30.9 |
| 6 | 1.47 | 0.0016 | 0.0087 | 0.0192 | 0.0000 | 18.3 |
| 7 | 1.89 | 0.0020 | 0.0125 | 0.0287 | 0.0000 | 12.7 |
| 8 | 2.21 | 0.0017 | 0.0092 | 0.0202 | 0.0001 | 17.1 |
| 9 | 2.32 | 0.0036 | 0.0182 | 0.0395 | 0.0000 | 8.74 |
| 10 | 2.67 | 0.0046 | 0.0249 | 0.0547 | 0.0000 | 6.38 |
| 11 | 3.04 | 0.0042 | 0.0216 | 0.0473 | 0.0000 | 7.37 |
| 12 | 3.19 | 0.0097 | 0.0493 | 0.1054 | 0.0001 | 3.22 |
| 13 | 3.32 | 0.0078 | 0.0416 | 0.0909 | 0.0001 | 3.82 |
| 14 | 3.42 | 0.0146 | 0.0724 | 0.1552 | 0.0000 | 2.20 |
| 15 | 3.91 | 0.0158 | 0.0907 | 0.1989 | 0.0000 | 1.75 |
| 16 | 3.97 | 0.0096 | 0.0514 | 0.1114 | 0.0001 | 3.09 |
| 17 | 4.09 | 0.0125 | 0.0621 | 0.1330 | 0.0001 | 2.56 |
| 18 | 4.28 | 0.0225 | 0.1039 | 0.2210 | 0.0000 | 1.53 |
| 19 | 4.40 | 0.0140 | 0.0718 | 0.1552 | 0.0000 | 2.22 |
| 20 | 4.58 | 0.0171 | 0.0828 | 0.1770 | 0.0001 | 1.92 |
| 21 | 4.79 | 0.0164 | 0.0770 | 0.1637 | 0.0001 | 2.07 |
| 22 | 4.91 | 0.0218 | 0.1031 | 0.2214 | 0.0001 | 1.54 |
| 23 | 4.99 | 0.0211 | 0.0952 | 0.2021 | 0.0001 | 1.67 |
| 24 | 5.17 | 0.0171 | 0.0759 | 0.1611 | 0.0001 | 2.09 |
| 25 | 5.37 | 0.0206 | 0.0983 | 0.2100 | 0.0001 | 1.62 |
| 26 | 5.51 | 0.0166 | 0.0693 | 0.1461 | 0.0001 | 2.29 |
| 27 | 5.56 | 0.0192 | 0.0915 | 0.1962 | 0.0001 | 1.74 |
| 28 | 5.75 | 0.0216 | 0.0883 | 0.1862 | 0.0002 | 1.80 |
| 29 | 6.03 | 0.0237 | 0.0974 | 0.2054 | 0.0001 | 1.63 |
| 30 | 6.20 | 0.0235 | 0.0952 | 0.2005 | 0.0001 | 1.67 |
| 31 | 6.30 | 0.0159 | 0.0616 | 0.1291 | 0.0008 | 2.55 |
| 32 | 6.64 | 0.0255 | 0.1010 | 0.2128 | 0.0001 | 1.58 |
| 33 | 6.87 | 0.0255 | 0.1059 | 0.2261 | 0.0001 | 1.50 |
| 34 | 7.01 | 0.0249 | 0.0995 | 0.2127 | 0.0001 | 1.60 |
| 35 | 7.08 | 0.0255 | 0.1014 | 0.2157 | 0.0002 | 1.57 |
| 36 | 7.22 | 0.0243 | 0.0942 | 0.1992 | 0.0002 | 1.69 |
| 37 | 7.39 | 0.0291 | 0.1075 | 0.2261 | 0.0002 | 1.48 |
| 38 | 7.47 | 0.0329 | 0.1169 | 0.2443 | 0.0002 | 1.36 |
| 39 | 7.52 | 0.0298 | 0.1038 | 0.2157 | 0.0001 | 1.53 |
| 40 | 7.61 | 0.0323 | 0.1101 | 0.2276 | 0.0002 | 1.44 |
| 41 | 7.68 | 0.0265 | 0.0911 | 0.1893 | 0.0001 | 1.75 |
| 42 | 7.82 | 0.0242 | 0.0901 | 0.1889 | 0.0004 | 1.76 |
| 43 | 7.87 | 0.0254 | 0.0925 | 0.1934 | 0.0005 | 1.71 |
| 44 | 8.04 | 0.0292 | 0.0972 | 0.2016 | 0.0004 | 1.63 |
| 45 | 8.23 | 0.0383 | 0.1189 | 0.2444 | 0.0002 | 1.34 |
| 46 | 8.29 | 0.0310 | 0.1073 | 0.2230 | 0.0001 | 1.48 |
| 47 | 8.45 | 0.0497 | 0.1545 | 0.3171 | 0.0001 | 1.03 |
| 48 | 8.50 | 0.0435 | 0.1290 | 0.2626 | 0.0000 | 1.23 |
| 49 | 8.67 | 0.0387 | 0.1155 | 0.2361 | 0.0003 | 1.37 |
| 50 | 8.84 | 0.0548 | 0.1522 | 0.3068 | 0.0002 | 1.04 |
| 51 | 8.90 | 0.0788 | 0.2104 | 0.4212 | 0.0001 | 0.756 |
| 52 | 9.22 | 0.0506 | 0.1437 | 0.2918 | 0.0000 | 1.11 |
| 53 | 9.41 | 0.0456 | 0.1289 | 0.2600 | 0.0000 | 1.24 |
| 54 | 9.54 | 0.0853 | 0.2330 | 0.4708 | 0.0000 | 0.683 |
| 55 | 9.86 | 0.0722 | 0.2091 | 0.4262 | 0.0000 | 0.761 |
| 56 | 10.09 | 0.0857 | 0.2235 | 0.4514 | 0.0000 | 0.712 |
| 57 | 10.25 | 0.0856 | 0.2281 | 0.4573 | 0.0001 | 0.698 |
| 58 | 10.34 | 0.0661 | 0.1839 | 0.3710 | 0.0001 | 0.865 |
| 59 | 10.55 | 0.1079 | 0.2758 | 0.5516 | 0.0000 | 0.577 |
| 60 | 10.61 | 0.0770 | 0.2089 | 0.4194 | 0.0003 | 0.761 |
| 61 | 10.88 | 0.1007 | 0.2541 | 0.5035 | 0.0000 | 0.626 |
| 62 | 11.19 | 0.0666 | 0.1715 | 0.3429 | 0.0002 | 0.927 |
| 63 | 11.36 | 0.1011 | 0.2500 | 0.4942 | 0.0009 | 0.634 |
| 64 | 11.72 | 0.0853 | 0.2177 | 0.4315 | 0.0004 | 0.730 |
| 65 | 12.08 | 0.0828 | 0.2072 | 0.4115 | 0.0004 | 0.766 |
| 66 | 12.20 | 0.0826 | 0.2048 | 0.4063 | 0.0003 | 0.776 |
| 67 | 12.40 | 0.0731 | 0.1806 | 0.3581 | 0.0003 | 0.880 |
| 68 | 12.55 | 0.0922 | 0.2192 | 0.4304 | 0.0004 | 0.725 |
| 69 | 12.75 | 0.1194 | 0.2754 | 0.5378 | 0.0005 | 0.577 |
| 70 | 13.32 | 0.1552 | 0.3398 | 0.6543 | 0.0016 | 0.466 |
| 71 | 13.72 | 0.1129 | 0.2486 | 0.4792 | 0.0000 | 0.640 |
| 72 | 14.30 | 0.0902 | 0.1858 | 0.3543 | 0.0025 | 0.845 |
| 73 | 14.56 | 0.0674 | 0.1283 | 0.2406 | 0.0001 | 1.24 |
| 74 | 14.77 | 0.0757 | 0.1567 | 0.2993 | 0.0021 | 1.00 |
| 75 | 14.99 | 0.0702 | 0.1663 | 0.3294 | 0.0007 | 0.953 |
| 76 | 15.05 | 0.0731 | 0.1701 | 0.3394 | 0.0004 | 0.934 |
| 77 | 15.21 | 0.0687 | 0.1626 | 0.3213 | 0.0026 | 0.964 |
| 78 | 15.32 | 0.0506 | 0.1243 | 0.2450 | 0.0015 | 1.27 |
| 79 | 15.35 | 0.0688 | 0.1627 | 0.3211 | 0.0006 | 0.975 |
| 80 | 15.49 | 0.0519 | 0.1306 | 0.2603 | 0.0023 | 1.20 |
| 81 | 15.62 | 0.0492 | 0.1170 | 0.2301 | 0.0034 | 1.32 |
| 82 | 15.69 | 0.0513 | 0.0978 | 0.1837 | 0.0008 | 1.61 |
| 83 | 15.77 | 0.0576 | 0.1340 | 0.2651 | 0.0046 | 1.15 |
| 84 | 15.79 | 0.0460 | 0.1110 | 0.2184 | 0.0032 | 1.39 |
| 85 | 16.28 | 0.0197 | 0.0401 | 0.0760 | 0.0000 | 3.96 |
| 86 | 16.51 | 0.0944 | 0.2289 | 0.4624 | 0.0006 | 0.694 |
| 87 | 16.75 | 0.0799 | 0.1687 | 0.3234 | 0.0000 | 0.944 |
| 88 | 16.93 | 0.0509 | 0.1360 | 0.2718 | 0.0016 | 1.16 |
| 89 | 18.27 | 0.1351 | 0.2458 | 0.4541 | 0.0001 | 0.647 |
| 90 | 18.35 | 0.0405 | 0.0713 | 0.1303 | 0.0002 | 2.23 |
| 91 | 18.43 | 0.0448 | 0.0804 | 0.1475 | 0.0000 | 1.98 |
| 92 | 18.46 | 0.0999 | 0.2142 | 0.4214 | 0.0001 | 0.743 |
| 93 | 18.70 | 0.1008 | 0.1929 | 0.3584 | 0.0004 | 0.823 |
| 94 | 18.95 | 0.1055 | 0.2047 | 0.3799 | 0.0003 | 0.776 |
| 95 | 19.46 | 0.1552 | 0.2980 | 0.5532 | 0.0000 | 0.534 |
| 96 | 20.11 | 0.0762 | 0.2125 | 0.4420 | 0.0001 | 0.749 |
| 97 | 23.43 | 0.0979 | 0.2048 | 0.3913 | 0.0000 | 0.777 |
| 98 | 23.82 | 0.0811 | 0.1616 | 0.3057 | 0.0000 | 0.985 |
| 99 | 24.27 | 0.0956 | 0.1757 | 0.3238 | 0.0000 | 0.906 |
| 100 | 25.70 | 0.0670 | 0.1259 | 0.2309 | 0.0000 | 1.26 |
| 101 | 25.88 | 0.1795 | 0.2842 | 0.4960 | 0.0000 | 0.560 |
| 102 | 27.34 | 0.1998 | 0.3177 | 0.5505 | 0.0000 | 0.501 |

Over the whole mesh at 300 K, with the branches numbered by frequency and the means weighted by heat capacity:

| Branch | Mean THz | Heat capacity (kJ/(m³ K)) | Mean speed (km/s) | Mean width (THz) | Particle conductivity (mW/(m K)) |
| --- | --- | --- | --- | --- | --- |
| 1 | 1.55 | 33.8 | 1.100 | 0.0144 | 752.2 |
| 2 | 1.72 | 33.7 | 1.270 | 0.0138 | 805.5 |
| 3 | 1.86 | 33.7 | 1.215 | 0.0160 | 476.1 |
| 4 | 2.05 | 33.8 | 1.194 | 0.0158 | 331.5 |
| 5 | 2.24 | 33.7 | 1.119 | 0.0175 | 263.9 |
| 6 | 2.49 | 33.7 | 1.211 | 0.0196 | 219.4 |
| 7 | 2.80 | 33.5 | 1.170 | 0.0349 | 189.7 |
| 8 | 2.95 | 33.5 | 0.993 | 0.0401 | 82.9 |
| 9 | 3.16 | 33.4 | 0.905 | 0.0406 | 60.3 |
| 10 | 3.35 | 33.3 | 0.888 | 0.0445 | 51.3 |
| 11 | 3.49 | 33.2 | 0.834 | 0.0459 | 37.7 |
| 12 | 3.66 | 33.2 | 0.744 | 0.0478 | 27.5 |
| 13 | 3.80 | 33.1 | 0.719 | 0.0490 | 23.0 |
| 14 | 3.93 | 33.0 | 0.824 | 0.0523 | 32.5 |
| 15 | 4.09 | 32.9 | 0.675 | 0.0561 | 20.0 |
| 16 | 4.21 | 32.9 | 0.595 | 0.0561 | 14.7 |
| 17 | 4.35 | 32.8 | 0.687 | 0.0576 | 18.7 |
| 18 | 4.45 | 32.7 | 0.559 | 0.0649 | 10.5 |
| 19 | 4.57 | 32.6 | 0.537 | 0.0666 | 9.6 |
| 20 | 4.69 | 32.6 | 0.635 | 0.0674 | 13.6 |
| 21 | 4.83 | 32.5 | 0.597 | 0.0693 | 11.3 |
| 22 | 4.95 | 32.4 | 0.547 | 0.0745 | 8.8 |
| 23 | 5.07 | 32.3 | 0.470 | 0.0742 | 6.5 |
| 24 | 5.21 | 32.2 | 0.403 | 0.0774 | 4.8 |
| 25 | 5.34 | 32.1 | 0.433 | 0.0782 | 5.1 |
| 26 | 5.44 | 32.0 | 0.382 | 0.0786 | 3.8 |
| 27 | 5.58 | 31.9 | 0.404 | 0.0755 | 4.4 |
| 28 | 5.70 | 31.9 | 0.462 | 0.0745 | 5.8 |
| 29 | 5.83 | 31.8 | 0.457 | 0.0781 | 5.8 |
| 30 | 5.98 | 31.6 | 0.539 | 0.0873 | 7.3 |
| 31 | 6.12 | 31.5 | 0.512 | 0.0793 | 7.4 |
| 32 | 6.29 | 31.4 | 0.705 | 0.0816 | 12.7 |
| 33 | 6.42 | 31.3 | 0.789 | 0.0823 | 15.8 |
| 34 | 6.61 | 31.1 | 0.851 | 0.0923 | 18.6 |
| 35 | 6.78 | 31.0 | 0.725 | 0.0989 | 12.2 |
| 36 | 6.96 | 30.8 | 0.685 | 0.1059 | 8.7 |
| 37 | 7.09 | 30.7 | 0.659 | 0.1077 | 8.2 |
| 38 | 7.21 | 30.6 | 0.633 | 0.1081 | 7.8 |
| 39 | 7.31 | 30.5 | 0.629 | 0.1109 | 7.2 |
| 40 | 7.44 | 30.4 | 0.557 | 0.1163 | 5.8 |
| 41 | 7.55 | 30.3 | 0.557 | 0.1105 | 5.5 |
| 42 | 7.67 | 30.1 | 0.547 | 0.1126 | 5.0 |
| 43 | 7.81 | 30.0 | 0.425 | 0.1264 | 3.2 |
| 44 | 7.94 | 29.9 | 0.423 | 0.1212 | 2.9 |
| 45 | 8.11 | 29.7 | 0.446 | 0.1293 | 3.2 |
| 46 | 8.27 | 29.6 | 0.380 | 0.1349 | 1.9 |
| 47 | 8.40 | 29.4 | 0.324 | 0.1395 | 1.4 |
| 48 | 8.61 | 29.2 | 0.272 | 0.2062 | 0.9 |
| 49 | 8.81 | 29.0 | 0.354 | 0.2146 | 1.7 |
| 50 | 8.99 | 28.8 | 0.354 | 0.1725 | 1.6 |
| 51 | 9.08 | 28.7 | 0.270 | 0.1822 | 0.8 |
| 52 | 9.24 | 28.5 | 0.223 | 0.1358 | 0.7 |
| 53 | 9.36 | 28.4 | 0.312 | 0.1298 | 1.6 |
| 54 | 9.56 | 28.2 | 0.407 | 0.1791 | 1.7 |
| 55 | 9.94 | 27.8 | 0.279 | 0.2139 | 0.7 |
| 56 | 10.03 | 27.7 | 0.262 | 0.2082 | 0.6 |
| 57 | 10.12 | 27.6 | 0.300 | 0.2097 | 0.8 |
| 58 | 10.23 | 27.4 | 0.311 | 0.2100 | 0.9 |
| 59 | 10.34 | 27.3 | 0.369 | 0.2274 | 1.1 |
| 60 | 10.57 | 27.0 | 0.513 | 0.2046 | 2.2 |
| 61 | 10.69 | 26.9 | 0.509 | 0.2224 | 2.2 |
| 62 | 10.97 | 26.6 | 0.791 | 0.2137 | 5.1 |
| 63 | 11.20 | 26.3 | 0.705 | 0.2278 | 4.4 |
| 64 | 11.60 | 25.8 | 0.945 | 0.2188 | 7.4 |
| 65 | 11.83 | 25.5 | 0.901 | 0.2290 | 5.9 |
| 66 | 12.17 | 25.1 | 0.739 | 0.2074 | 4.9 |
| 67 | 12.54 | 24.7 | 0.794 | 0.2347 | 4.4 |
| 68 | 12.87 | 24.2 | 0.696 | 0.2262 | 3.8 |
| 69 | 13.16 | 23.9 | 0.826 | 0.2589 | 4.3 |
| 70 | 13.38 | 23.6 | 0.697 | 0.2486 | 3.1 |
| 71 | 14.01 | 22.8 | 0.469 | 0.2454 | 1.7 |
| 72 | 14.28 | 22.5 | 0.261 | 0.1965 | 0.5 |
| 73 | 14.44 | 22.3 | 0.296 | 0.1841 | 0.7 |
| 74 | 14.59 | 22.1 | 0.450 | 0.1966 | 2.0 |
| 75 | 14.81 | 21.8 | 0.397 | 0.1813 | 1.5 |
| 76 | 14.93 | 21.7 | 0.351 | 0.1776 | 1.3 |
| 77 | 15.25 | 21.3 | 0.225 | 0.1478 | 0.6 |
| 78 | 15.39 | 21.1 | 0.227 | 0.1436 | 0.5 |
| 79 | 15.47 | 21.0 | 0.267 | 0.1448 | 0.7 |
| 80 | 15.64 | 20.8 | 0.224 | 0.1103 | 0.6 |
| 81 | 15.72 | 20.7 | 0.209 | 0.1242 | 0.5 |
| 82 | 15.81 | 20.5 | 0.259 | 0.1364 | 0.7 |
| 83 | 15.96 | 20.4 | 0.289 | 0.1659 | 0.7 |
| 84 | 16.26 | 20.0 | 0.600 | 0.1697 | 4.0 |
| 85 | 16.43 | 19.8 | 0.316 | 0.0921 | 1.8 |
| 86 | 16.59 | 19.6 | 0.382 | 0.1427 | 1.4 |
| 87 | 16.89 | 19.2 | 0.307 | 0.1651 | 0.7 |
| 88 | 17.35 | 18.6 | 0.777 | 0.1675 | 6.7 |
| 89 | 17.67 | 18.2 | 0.653 | 0.1704 | 3.7 |
| 90 | 18.24 | 17.6 | 0.558 | 0.1559 | 2.2 |
| 91 | 18.40 | 17.3 | 0.437 | 0.1360 | 1.7 |
| 92 | 18.66 | 17.0 | 0.496 | 0.1723 | 1.7 |
| 93 | 18.77 | 16.9 | 0.517 | 0.2013 | 1.5 |
| 94 | 18.94 | 16.7 | 0.496 | 0.1731 | 1.6 |
| 95 | 19.12 | 16.5 | 0.628 | 0.1787 | 2.4 |
| 96 | 20.11 | 15.4 | 0.937 | 0.2125 | 4.0 |
| 97 | 23.71 | 11.6 | 0.470 | 0.1862 | 0.9 |
| 98 | 23.97 | 11.3 | 0.567 | 0.1717 | 1.6 |
| 99 | 24.87 | 10.5 | 1.437 | 0.2150 | 7.8 |
| 100 | 25.45 | 10.0 | 1.383 | 0.2464 | 4.9 |
| 101 | 26.72 | 8.9 | 1.555 | 0.2346 | 6.5 |
| 102 | 27.30 | 8.5 | 1.441 | 0.2928 | 4.4 |

The heat capacity comes to 2.69 MJ/(m³ K), and the last column to 3.76 W/(m K). The mean mode moves at 0.61 km/s and has a width of 0.12 THz, against a mean spacing between branches of 27.86/102 = 0.27 THz. Weighted by the particle conductivity, the median speed is 2.12 km/s, the median lifetime 22 ps and the median mean free path 44 nm.

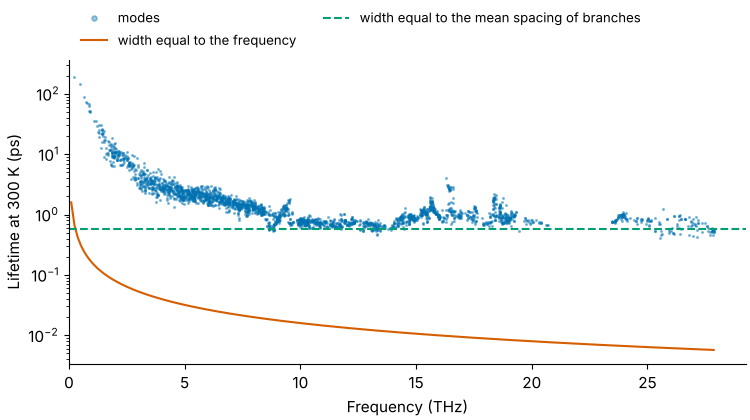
The lifetimes at 300 K of 2,500 modes of S10, picked at random from the mesh's distinct wave vectors. Modes below the dashed line overlap their neighbours, as do some above it where branches crowd. Below the solid line a mode would hardly oscillate, and none of those drawn lies there.

### The conductivity

Conductivities are in W/(m K). x, y and z are the Cartesian axes in which the conventional cell's unit vectors are a = (1.000, 0.000, 0.000), b = (−0.004, 1.000, 0.000), c = (−0.041, −0.022, 0.999).

| T (K) | xx | yy | zz | yz | xz | xy | Mean as particles | Mean between branches | Mean in total | Width ÷ frequency, capped at 100%, mean by heat capacity |
| --- | --- | --- | --- | --- | --- | --- | --- | --- | --- | --- |
| 50 | 95.490 | 63.226 | 30.697 | −3.126 | 1.245 | 2.735 | 63.131 | 0.006 | 63.138 | 0.1% |
| 100 | 26.345 | 16.861 | 8.226 | −0.685 | 0.349 | 0.711 | 17.076 | 0.068 | 17.144 | 0.3% |
| 150 | 14.277 | 9.073 | 4.446 | −0.343 | 0.196 | 0.388 | 9.105 | 0.160 | 9.265 | 0.6% |
| 200 | 9.830 | 6.260 | 3.100 | −0.225 | 0.145 | 0.274 | 6.150 | 0.247 | 6.397 | 0.9% |
| 300 | 6.294 | 4.052 | 2.076 | −0.135 | 0.110 | 0.185 | 3.764 | 0.377 | 4.140 | 1.4% |
| 400 | 4.805 | 3.131 | 1.669 | −0.098 | 0.096 | 0.146 | 2.739 | 0.462 | 3.202 | 1.9% |
| 500 | 3.979 | 2.621 | 1.455 | −0.078 | 0.089 | 0.124 | 2.164 | 0.521 | 2.685 | 2.3% |
| 600 | 3.448 | 2.294 | 1.323 | −0.066 | 0.083 | 0.110 | 1.792 | 0.564 | 2.355 | 2.8% |
| 750 | 2.930 | 1.977 | 1.201 | −0.054 | 0.078 | 0.095 | 1.426 | 0.609 | 2.036 | 3.5% |
| 900 | 2.590 | 1.768 | 1.125 | −0.047 | 0.073 | 0.084 | 1.186 | 0.642 | 1.828 | 4.2% |

At 300 K the principal values are 2.06, 4.05 and 6.31, and the terms between branches give 9% of the mean. From 300 to 600 K the mean goes as T to the power −0.81, where particles with a classical heat capacity would give −1. The value at 50 K hangs on few modes, and is the least sure.

With the heat capacity C, the mean conductivity gives the diffusivity κ/C, which sets how fast a change of temperature spreads, and the effusivity √(κC), which sets how much heat a surface takes up.

| T (K) | κ (W/(m K)) | C (MJ/(m³ K)) | Diffusivity (mm²/s) | Effusivity (W √s/(m² K)) |
| --- | --- | --- | --- | --- |
| 100 | 17.1 | 1.14 | 15.0 | 4420 |
| 300 | 4.14 | 2.69 | 1.54 | 3340 |
| 600 | 2.36 | 3.23 | 0.729 | 2760 |

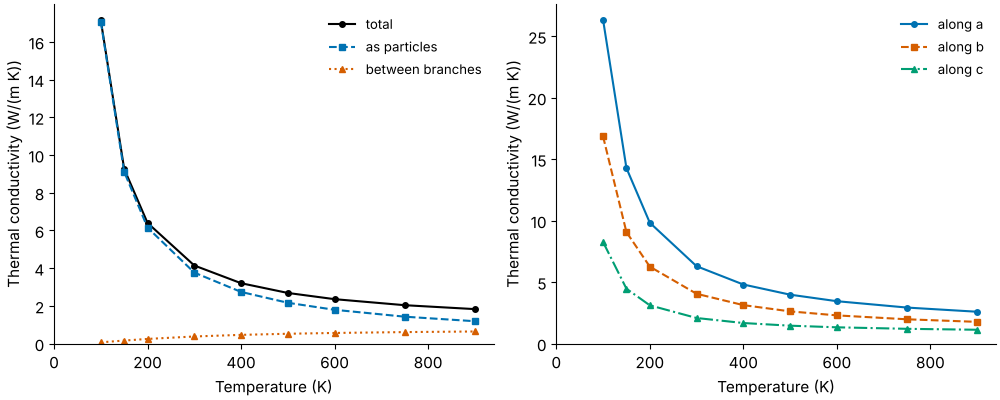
The lattice's thermal conductivity of S10, from the first run (on a mesh, with Lorentzian lines), as the mean over directions with its two parts (left), and in total along the conventional cell's axes (right).

### Which phonons carry it

| Frequency (THz) | Particle conductivity at 300 K (mW/(m K)) |
| --- | --- |
| 0.00 to 1.39 | 1751.5 |
| 1.39 to 2.79 | 1317.8 |
| 2.79 to 4.18 | 304.5 |
| 4.18 to 5.57 | 109.6 |
| 5.57 to 6.97 | 95.7 |
| 6.97 to 8.36 | 51.5 |
| 8.36 to 9.75 | 10.0 |
| 9.75 to 11.15 | 16.4 |
| 11.15 to 12.54 | 22.5 |
| 12.54 to 13.93 | 13.0 |
| 13.93 to 15.33 | 8.0 |
| 15.33 to 16.72 | 10.9 |
| 16.72 to 18.11 | 11.5 |
| 18.11 to 19.51 | 10.6 |
| 19.51 to 20.90 | 4.0 |
| 20.90 to 22.29 | 0.0 |
| 22.29 to 23.69 | 0.2 |
| 23.69 to 25.08 | 8.1 |
| 25.08 to 26.47 | 10.1 |
| 26.47 to 27.87 | 7.7 |

| Mean free path up to (nm) | Share of the particle conductivity |
| --- | --- |
| 0.48 | 0.8% |
| 0.96 | 3.1% |
| 1.9 | 7.9% |
| 3.9 | 13.0% |
| 7.7 | 18.3% |
| 15 | 28.5% |
| 31 | 43.0% |
| 62 | 58.3% |
| 124 | 71.3% |
| 247 | 95.8% |

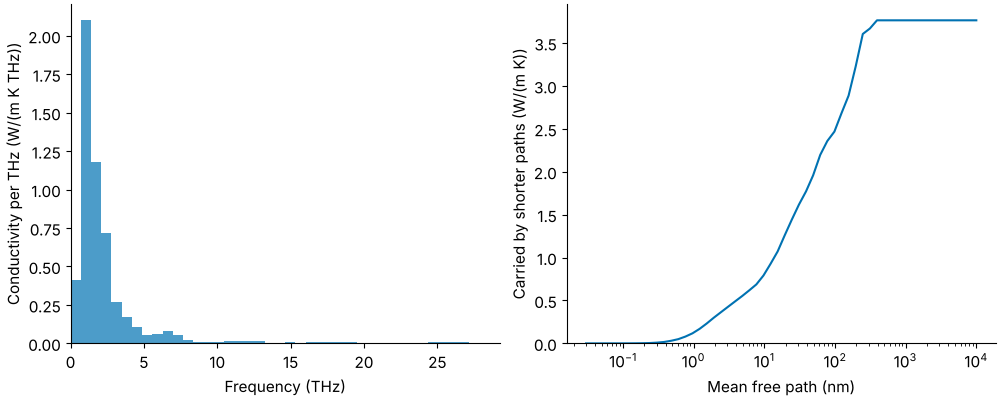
Which phonons of S10 carry the particle part of the conductivity at 300 K, by frequency (left) and accumulated over mean free path (right). Half of it comes from under 1.4 THz, and half from paths shorter than 44 nm.

Walls a distance L apart add a rate of about v/L to each mode. This is the mean conductivity with them, taking the terms between branches as unchanged, beside that of an isotopically pure crystal.

| T (K) | Large crystal | L = 10 nm | L = 30 nm | L = 100 nm | L = 1,000 nm | No isotopes |
| --- | --- | --- | --- | --- | --- | --- |
| 100 | 17.1 | 1.58 | 3.14 | 5.86 | 12.6 | 17.3 |
| 300 | 4.14 | 1.49 | 2.10 | 2.86 | 3.88 | 4.15 |
| 600 | 2.36 | 1.33 | 1.65 | 1.98 | 2.30 | 2.36 |

### Convergence

At 300 K, as means over directions in W/(m K):

| Run | Wave vectors | Range of the constants (Å) | As particles | Between branches | Total |
| --- | --- | --- | --- | --- | --- |
| Main | 216 | 4.94 | 3.764 | 0.377 | 4.140 |
| Coarser mesh | 72 | 4.94 | 2.863 | 0.398 | 3.261 |
| Coarser mesh and shorter range | 72 | 4.05 | 2.700 | 0.401 | 3.101 |

The bar below also uses the test against r²SCAN+rVV10 that was made for the thermal expansion, in which the potential's harmonic forces were 0.98 times DFT's, and its anharmonic ones 0.97 times.

The runs' differences give an error bar on the mean at 300 K. Where the finer mesh gives more, what a mesh misses is taken to go as its spacing. The particle part goes as the harmonic constants to the power 3.5, over the square of the cubic ones, and the coherence roughly as the root of the harmonic ones. Scaling each set to match DFT's forces gives the last two rows.

| Source | Arithmetic | Change (W/(m K)) |
| --- | --- | --- |
| Mesh, carried on to an endless one | (4.140 − 3.261)/(∛(216/72) − 1) | 1.988 |
| Range of the constants | 3.101 − 3.261 | −0.160 |
| The potential against DFT, in the particle part | 3.764 × (0.97²/0.98^3.5 − 1) | 0.037 |
| The potential against DFT, in the coherence | 0.377 × (1/√0.98 − 1) | 0.004 |

The root of the sum of their squares is 1.995 W/(m K).

A finite mesh misses the longest sound waves, and relaxation times treat collisions that keep the crystal momentum as if they resisted the flow. Both tend to make the value too low, and leaving out four-phonon scattering and defects makes it too high.

## The polymorph's values

At 300 K the mean is 4.1 ± 2.0 W/(m K). That bar is the mean's alone, and covers the mesh and the range of the third-order constants, and the potential's difference from DFT. It doesn't cover the harmonic supercell's size, four-phonon scattering, the shift of frequencies with temperature or defects, which may matter more.

At 300 K S10 conducts 6.29, 4.05 and 2.08 W/(m K) along its conventional axes a, b and c. Half of its particle part comes from mean free paths under 44 nm, and grains of 30 nm would bring the mean down to 2.10 W/(m K).

Along the cell's longest repeat S10 conducts 2.08 W/(m K) at 300 K on the main mesh, and 0.877 on the coarser one. The main mesh is fine along that line and coarse across it, which can overstate the sound waves that run that way. So that value and the anisotropy aren't converged. In S10 a coarser mesh changes the value at 300 K by −21%, so it isn't converged to better than that. The potential has no spins, so magnetic order, its heat capacity and its coupling to the lattice are left out. No separate long-range electric term is added to the phonons, so the splitting of longitudinal from transverse optical modes is missing at Γ and rough near it. The values are for a perfect crystal, and assume that the phase survives at each temperature.

## Warnings and later runs

These are from the report's output for this calculation, and apply here too.

The mesh misses the longest sound waves, which its part of the bar doesn't cover.
